# Adsorption of small molecules: Na3Li3In3Ga3Cu4C4, polymorph S1

The nominal charges in Na3Li3In3Ga3Cu4C4 are Na +1, Li +1, In +1, Ga +1, Cu +1 and C -4.

## Set-up

The slabs are cut from polymorph S1, as DFT left it. Its indices are those of the surface energies.

The adsorption energy is E = E_both − E_slab − E_molecule, which is negative where the molecule binds. It bears on how the crystal takes to air, and on its use as a sensor or a catalyst.

The face is (001), on its best cut. It is the upper side of the (001) slab, whose other side differs and isn't searched. It is in a slab of 120 atoms whose surface cell is 12.60 by 9.29 Å at 101.7°, with one molecule in it. The sites are searched in PET-MAD, an open machine-learned potential trained on r²SCAN, with the D3 dispersion correction added. In each try the molecule is turned at random, lowered at a random place until it touches, and relaxed together with 42 of the slab's atoms. Those over 4 Å under the top are held. Water is also started split, as OH and H. A molecule counts as split if its own bonds have changed. After each try the molecule is taken away and the face relaxed again. If that lies over 0.05 eV under the clean face, the molecule has also set off a change of the face, and E_slab is the changed face's energy. A try doesn't count if it gains over 6 eV, if it only swaps an H with the slab, or if the molecule or a piece of it ends over 4.5 Å from the slab.

## The search

PET-MAD returned −526.4182 eV for the clean slab, and the following for the molecules alone.

| Molecule | Energy (eV) | Bonds (Å) |
| --- | --- | --- |
| H₂O | −15.3019 | O–H 0.96, O–H 0.96 |
| CO₂ | −24.7570 | C–O 1.16, C–O 1.16 |
| CO | −16.0395 | O–C 1.13 |
| NH₃ | −20.7768 | N–H 1.01, N–H 1.01, N–H 1.01 |

### H₂O

The contacts are the shortest distance from each of the molecule's elements to the slab, and name the molecule's atom first. The height is its mean above the face's outermost atom.

| Started | Ended | Energy (eV) | E_slab (eV) | Adsorption energy (eV) | Its bonds (Å) | Closest contacts (Å) | Height (Å) | Face's largest move (Å) | Counts |
| --- | --- | --- | --- | --- | --- | --- | --- | --- | --- |
| split | split | −542.6131 | −526.4182 | −0.893 | O–H 0.97 | H–C 1.08, O–Li 1.95 | 0.22 | 1.11 | yes |
| whole | whole | −542.5581 | −526.4182 | −0.838 | O–H 0.98, O–H 0.98 | H–C 2.04, O–Na 2.28 | 0.49 | 1.02 | yes |
| split | whole | −542.5089 | −526.4182 | −0.789 | O–H 0.98, O–H 0.99 | H–C 1.96, O–Na 2.29 | 0.77 | 0.77 | yes |
| whole | whole | −542.5070 | −526.4182 | −0.787 | O–H 0.96, O–H 0.99 | H–C 2.05, O–Na 2.40 | 1.35 | 0.68 | yes |
| split | whole | −542.5005 | −526.4182 | −0.780 | O–H 0.98, O–H 0.98 | H–C 2.07, O–Na 2.41 | 0.52 | 0.44 | yes |
| split | split | −542.4580 | −526.4182 | −0.738 | H–H 0.75 | O–C 1.23, H–Na 2.49 | 1.54 | 0.53 | yes |
| split | whole | −542.4472 | −526.4182 | −0.727 | O–H 0.96, O–H 0.98 | H–C 2.11, O–Na 2.31 | 1.56 | 0.29 | yes |
| whole | whole | −542.4439 | −526.4182 | −0.724 | O–H 0.96, O–H 0.99 | H–C 1.95, O–Na 2.29 | 1.69 | 0.36 | yes |
| whole | whole | −542.4410 | −526.4182 | −0.721 | O–H 0.96, O–H 0.98 | H–C 2.12, O–Na 2.30 | 1.60 | 0.28 | yes |
| whole | whole | −542.4395 | −526.4182 | −0.719 | O–H 0.96, O–H 0.98 | H–C 2.11, O–Na 2.31 | 1.57 | 0.26 | yes |
| whole | whole | −542.4385 | −526.4182 | −0.718 | O–H 0.96, O–H 0.98 | H–C 2.10, O–Na 2.31 | 1.54 | 0.32 | yes |
| whole | whole | −542.4356 | −526.4182 | −0.716 | O–H 0.96, O–H 0.99 | H–C 1.92, O–Na 2.31 | 1.40 | 0.55 | yes |
| whole | whole | −542.4352 | −526.4182 | −0.715 | O–H 0.96, O–H 0.99 | H–C 1.86, O–Na 2.35 | 1.33 | 0.63 | yes |
| split | split | −542.4247 | −526.4182 | −0.705 | O–H 0.96 | H–C 1.10, O–Na 2.17 | 0.69 | 1.79 | yes |
| split | whole | −542.4242 | −526.4182 | −0.704 | O–H 0.98, O–H 0.99 | H–C 1.90, O–Na 2.41 | 0.55 | 0.54 | yes |
| whole | whole | −542.4130 | −526.4182 | −0.693 | O–H 0.96, O–H 0.98 | H–C 1.96, O–Na 2.31 | 1.24 | 0.48 | yes |
| whole | whole | −542.4048 | −526.4182 | −0.685 | O–H 0.96, O–H 0.99 | H–C 1.89, O–Na 2.32 | 1.52 | 0.49 | yes |
| split | split | −542.4029 | −526.4182 | −0.683 | O–H 0.96 | H–C 1.10, O–Na 2.18 | 0.98 | 1.50 | yes |
| whole | whole | −542.4019 | −526.4182 | −0.682 | O–H 0.96, O–H 0.99 | H–C 1.94, O–Na 2.31 | 1.51 | 0.43 | yes |
| split | whole | −542.3781 | −526.4182 | −0.658 | O–H 0.96, O–H 0.98 | H–C 1.99, O–Na 2.29 | 1.28 | 0.50 | yes |
| whole | whole | −542.3621 | −526.4182 | −0.642 | O–H 0.96, O–H 0.99 | H–C 1.87, O–Na 2.36 | 1.80 | 0.23 | yes |
| whole | whole | −542.3527 | −526.4182 | −0.633 | O–H 0.96, O–H 0.99 | H–C 1.88, O–Na 2.30 | 1.81 | 0.36 | yes |
| whole | whole | −542.3501 | −526.4182 | −0.630 | O–H 0.96, O–H 0.98 | H–C 1.99, O–Na 2.28 | 1.57 | 0.50 | yes |
| split | split | −542.2319 | −526.4182 | −0.512 | O–H 0.96 | H–C 1.10, O–Li 1.86 | 0.59 | 1.72 | yes |
| split | split | −542.0129 | −526.4182 | −0.293 | O–H 0.96 | H–C 1.12, O–Na 2.23 | 0.96 | 1.36 | yes |
| split | split | −541.9178 | −526.4182 | −0.198 | O–H 0.96 | H–C 1.19, O–Na 2.19 | 0.97 | 2.42 | yes, though still falling |
| split | split | −541.8579 | −526.4182 | −0.138 | O–H 0.96 | H–C 1.07, O–Na 2.13 | 1.08 | 1.62 | yes |
| split | split | −541.7224 | −526.4182 | −0.002 | O–H 0.95 | H–C 1.07, O–Na 2.12 | 0.94 | 2.05 | yes |

### CO₂

| Started | Ended | Energy (eV) | E_slab (eV) | Adsorption energy (eV) | Its bonds (Å) | Closest contacts (Å) | Height (Å) | Face's largest move (Å) | Counts |
| --- | --- | --- | --- | --- | --- | --- | --- | --- | --- |
| whole | whole | −551.7707 | −526.4182 | −0.595 | C–O 1.16, C–O 1.16 | O–Na 2.49, C–Na 3.11 | 2.13 | 0.13 | yes |
| whole | whole | −551.7681 | −526.4182 | −0.593 | C–O 1.16, C–O 1.16 | O–Na 2.50, C–C 3.11 | 1.93 | 0.15 | yes |
| whole | whole | −551.7596 | −526.4182 | −0.584 | C–O 1.16, C–O 1.16 | O–Na 2.48, C–Na 3.11 | 2.01 | 0.18 | yes |
| whole | whole | −551.7581 | −526.4182 | −0.583 | C–O 1.16, C–O 1.16 | O–Na 2.47, C–Na 3.11 | 2.03 | 0.18 | yes |
| whole | whole | −551.7477 | −526.4182 | −0.573 | C–O 1.16, C–O 1.16 | O–Na 2.50, C–Na 3.12 | 2.15 | 0.14 | yes |
| whole | whole | −551.7476 | −526.4182 | −0.572 | C–O 1.16, C–O 1.16 | O–Na 2.51, C–Na 3.14 | 2.18 | 0.17 | yes |
| whole | whole | −551.7250 | −526.4182 | −0.550 | C–O 1.16, C–O 1.16 | O–Na 2.50, C–C 3.16 | 1.97 | 0.12 | yes |
| whole | whole | −551.7164 | −526.4182 | −0.541 | C–O 1.16, C–O 1.16 | O–Na 2.50, C–Na 3.22 | 1.84 | 0.14 | yes |
| whole | whole | −551.7163 | −526.4182 | −0.541 | C–O 1.16, C–O 1.16 | O–Na 2.52, C–Na 3.25 | 1.83 | 0.15 | yes |
| whole | whole | −551.7152 | −526.4182 | −0.540 | C–O 1.16, C–O 1.16 | O–Na 2.51, C–Na 3.24 | 1.83 | 0.13 | yes |
| whole | whole | −551.6545 | −526.4182 | −0.479 | C–O 1.16, C–O 1.16 | O–Na 2.46, C–Na 3.23 | 2.76 | 0.10 | yes |
| whole | whole | −551.6350 | −526.4182 | −0.460 | C–O 1.16, C–O 1.16 | O–Na 2.45, C–Na 3.24 | 2.72 | 0.10 | yes |
| whole | whole | −551.6295 | −526.4182 | −0.454 | C–O 1.16, C–O 1.16 | O–Na 2.45, C–Na 3.28 | 2.77 | 0.12 | yes |
| whole | whole | −551.6057 | −526.4182 | −0.431 | C–O 1.16, C–O 1.16 | O–Na 2.45, C–C 3.12 | 2.19 | 0.08 | yes |

### CO

| Started | Ended | Energy (eV) | E_slab (eV) | Adsorption energy (eV) | Its bonds (Å) | Closest contacts (Å) | Height (Å) | Face's largest move (Å) | Counts |
| --- | --- | --- | --- | --- | --- | --- | --- | --- | --- |
| whole | whole | −542.7438 | −526.4182 | −0.286 | O–C 1.13 | C–Na 2.66, O–Na 3.40 | 2.40 | 0.08 | yes |
| whole | whole | −542.7420 | −526.4182 | −0.284 | O–C 1.13 | C–Na 2.67, O–Na 3.60 | 2.52 | 0.13 | yes |
| whole | whole | −542.7399 | −526.4182 | −0.282 | O–C 1.13 | C–Na 2.65, O–Na 3.35 | 2.33 | 0.09 | yes |
| whole | whole | −542.7279 | −526.4182 | −0.270 | O–C 1.13 | C–Na 2.67, O–C 3.74 | 2.35 | 0.12 | yes |
| whole | whole | −542.7255 | −526.4182 | −0.268 | O–C 1.12 | C–Na 2.67, O–Na 3.76 | 2.49 | 0.09 | yes |
| whole | whole | −542.7252 | −526.4182 | −0.268 | O–C 1.13 | C–Na 2.66, O–Na 3.50 | 2.34 | 0.09 | yes |
| whole | whole | −542.7186 | −526.4182 | −0.261 | O–C 1.13 | C–Na 2.66, O–Na 3.55 | 2.30 | 0.08 | yes |
| whole | whole | −542.7161 | −526.4182 | −0.258 | O–C 1.13 | C–Na 2.68, O–C 3.66 | 2.19 | 0.15 | yes |
| whole | whole | −542.7144 | −526.4182 | −0.257 | O–C 1.13 | C–Na 2.66, O–Na 3.75 | 2.64 | 0.10 | yes |
| whole | whole | −542.7094 | −526.4182 | −0.252 | O–C 1.13 | C–Na 2.66, O–Na 3.18 | 2.08 | 0.12 | yes |
| whole | whole | −542.7009 | −526.4182 | −0.243 | O–C 1.13 | C–Na 2.61, O–C 3.71 | 2.29 | 0.14 | yes |
| whole | whole | −542.6802 | −526.4182 | −0.223 | O–C 1.13 | C–Na 2.71, O–Na 3.81 | 2.33 | 0.10 | yes |
| whole | whole | −542.6735 | −526.4182 | −0.216 | O–C 1.13 | C–Na 2.73, O–Na 3.04 | 1.91 | 0.08 | yes |
| whole | whole | −542.6700 | −526.4182 | −0.212 | O–C 1.13 | C–Na 2.82, O–Na 3.13 | 2.07 | 0.16 | yes |

### NH₃

| Started | Ended | Energy (eV) | E_slab (eV) | Adsorption energy (eV) | Its bonds (Å) | Closest contacts (Å) | Height (Å) | Face's largest move (Å) | Counts |
| --- | --- | --- | --- | --- | --- | --- | --- | --- | --- |
| whole | whole | −547.9536 | −526.4182 | −0.759 | N–H 1.01, N–H 1.02, N–H 1.02 | H–C 2.29, N–Na 2.39 | 1.19 | 1.28 | yes |
| whole | whole | −547.9524 | −526.4182 | −0.757 | N–H 1.01, N–H 1.02, N–H 1.02 | H–C 2.28, N–Na 2.39 | 1.27 | 1.18 | yes |
| whole | whole | −547.9062 | −526.4182 | −0.711 | N–H 1.01, N–H 1.02, N–H 1.02 | H–C 2.29, N–Na 2.39 | 1.05 | 1.27 | yes |
| whole | whole | −547.8056 | −526.4182 | −0.611 | N–H 1.01, N–H 1.02, N–H 1.02 | N–Na 2.41, H–C 2.46 | 1.47 | 0.41 | yes |
| whole | whole | −547.8050 | −526.4182 | −0.610 | N–H 1.01, N–H 1.01, N–H 1.02 | H–C 2.20, N–Na 2.42 | 2.01 | 0.44 | yes |
| whole | whole | −547.7913 | −526.4182 | −0.596 | N–H 1.01, N–H 1.01, N–H 1.02 | H–C 2.29, N–Na 2.41 | 1.77 | 0.39 | yes |
| whole | whole | −547.7906 | −526.4182 | −0.596 | N–H 1.01, N–H 1.01, N–H 1.02 | H–C 2.32, N–Na 2.40 | 1.85 | 0.35 | yes |
| whole | whole | −547.7740 | −526.4182 | −0.579 | N–H 1.01, N–H 1.01, N–H 1.02 | N–Na 2.39, H–C 2.51 | 1.90 | 0.42 | yes |
| whole | whole | −547.7721 | −526.4182 | −0.577 | N–H 1.01, N–H 1.01, N–H 1.02 | H–C 2.27, N–Na 2.40 | 1.83 | 0.49 | yes |
| whole | whole | −547.7719 | −526.4182 | −0.577 | N–H 1.01, N–H 1.02, N–H 1.02 | H–C 2.32, N–Na 2.40 | 1.57 | 0.53 | yes |
| whole | whole | −547.7584 | −526.4182 | −0.563 | N–H 1.01, N–H 1.01, N–H 1.02 | H–C 2.33, N–Na 2.46 | 2.05 | 0.23 | yes |
| whole | whole | −547.7377 | −526.4182 | −0.543 | N–H 1.01, N–H 1.01, N–H 1.01 | N–Na 2.41, H–Na 2.70 | 2.33 | 0.22 | yes |
| whole | whole | −547.7304 | −526.4182 | −0.535 | N–H 1.01, N–H 1.01, N–H 1.02 | H–C 2.37, N–Na 2.42 | 2.04 | 0.44 | yes |
| whole | whole | −547.6920 | −526.4182 | −0.497 | N–H 1.01, N–H 1.01, N–H 1.01 | N–Na 2.44, H–Na 2.86 | 2.64 | 0.12 | yes |

For the most strongly bound try, H₂O, split, E = −542.6131 − (−526.4182) − (−15.3019) = −0.893 eV. The whole search took 13 minutes on a machine with 60 CPU cores.

## Result

| Molecule | PET-MAD (eV) | Closest contacts (Å) |
| --- | --- | --- |
| H₂O, split | −0.89 | H–C 1.08, O–Li 1.95 |
| H₂O | −0.84 | H–C 2.04, O–Na 2.28 |
| NH₃ | −0.76 | H–C 2.29, N–Na 2.39 |
| CO₂ | −0.60 | O–Na 2.49, C–Na 3.11 |
| CO | −0.29 | C–Na 2.66, O–Na 3.40 |

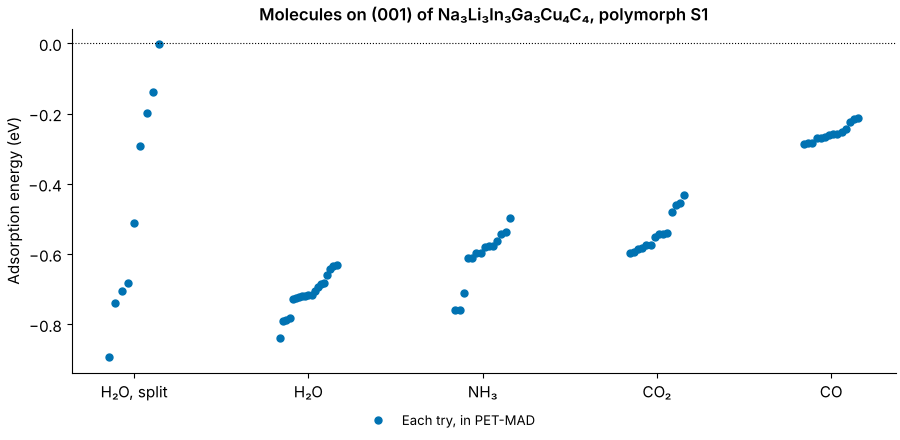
The adsorption energy at the end of each try that counts. Below zero the molecule is bound.

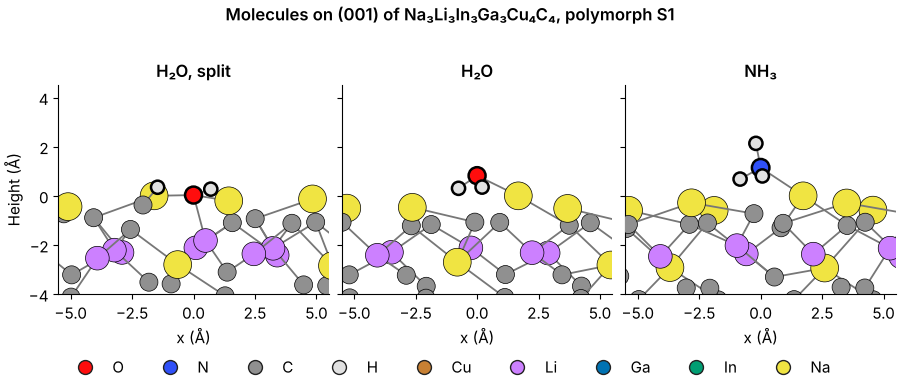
The geometries of the most strongly bound molecules in PET-MAD, seen along y, with a slice of the slab 7.2 Å deep. The molecule's atoms have heavy outlines and are drawn in front, and heights are from the face's outermost atom, which can lie outside the slice.

## Limits

These are static energies at 0 K for one molecule in each cell, with no zero-point energy or entropy. No barrier to splitting was calculated, and a search from random starts can miss the lowest site. Molecules with a spin, such as O₂, were left out, as PET-MAD has none. CO₂ was only started straight, and its lowest try stayed nearly so. Bent and bonded to the face, it might bind far more strongly. Under H₂O, split, an atom of the face moves 1.1 Å. Under H₂O an atom of the face moves 1.0 Å. Under NH₃ an atom of the face moves 1.3 Å. No try has a value in DFT, so these have no error bar.

## Warnings and later runs

These are from the report's output for this calculation, and apply here too.

PET-MAD usually overbinds CO₂. On other faces, DFT bound it more weakly in 95% of 257 checks, by a median of 0.15 eV, or 28%.
